# Permittivity and Born charges: La2Cr5O18, polymorph S2

The nominal charges in La2Cr5O18 are La +3, Cr +6 and O -2.

## The electrons' response

A steady field polarises the electrons while the nuclei stay where they are. Density-functional perturbation theory gives that response, local fields included, here in r²SCAN in our DFT code, starting from a mesh of 4×2×2 k-points. The cell is the one that was relaxed for the vibrations, in r²SCAN+rVV10, and the axes are its Cartesian ones. The gap in this run is 2.53 eV.

It returned the following, as our script lays it out, with the sites numbered from 0 in the order O1, O2, O3, O4, O5, O6, O7, O8, O9, O10, O11, O12, O13, O14, O15, O16, O17, O18, Cr1, Cr2, Cr3, Cr4, Cr5, La1, La2.

```
  ε∞ (high-frequency dielectric tensor):
        3.633790     0.000000     0.073979
        0.000000     4.110738     0.000000
        0.073979     0.000000     3.604949
  Born effective charges Z* (e; rows j = field, columns β = displacement):
    site 0:
         -3.005936    -0.270354    -0.838138
         -0.600283    -0.694019    -0.201012
         -0.859185    -0.093212    -0.684870
    site 1:
         -2.940883    -0.313372    -0.726729
         -0.618918    -0.688638    -0.199763
         -0.855239    -0.065693    -0.720061
    site 2:
         -0.806927    -0.286934     0.145546
         -0.327615    -2.723012    -1.390486
          0.152464    -1.087426    -1.857053
    site 3:
         -0.693060     0.111013    -0.580075
          0.164736    -1.029497     0.918308
         -0.594315     0.984450    -2.720467
    site 4:
         -0.693060    -0.111013    -0.580075
         -0.164736    -1.029497    -0.918308
         -0.594315    -0.984450    -2.720467
    site 5:
         -2.940883     0.313372    -0.726729
          0.618918    -0.688638     0.199763
         -0.855239     0.065693    -0.720061
    site 6:
         -0.776499     0.274220    -0.688120
          0.234784    -1.154074     1.065366
         -0.680055     1.164749    -2.907831
    site 7:
         -1.779028     0.000000    -0.365358
          0.000000    -0.281264     0.000000
         -0.360284     0.000000    -0.541168
    site 8:
         -1.488895     1.022412     0.859641
          1.088199    -1.779547    -0.945084
          0.915327    -1.013428    -1.223574
    site 9:
         -1.755333    -1.208953     0.965740
         -1.216323    -1.794682     0.987214
          0.976623     0.997775    -1.347069
    site 10:
         -1.488895    -1.022412     0.859641
         -1.088199    -1.779547     0.945084
          0.915327     1.013428    -1.223574
    site 11:
         -1.755333     1.208953     0.965740
          1.216323    -1.794682    -0.987214
          0.976623    -0.997775    -1.347069
    site 12:
         -0.806927     0.286934     0.145546
          0.327615    -2.723012     1.390486
          0.152464     1.087426    -1.857053
    site 13:
         -0.495673     0.000000     0.023391
          0.000000    -4.937270     0.000000
         -0.035098     0.000000    -0.319681
    site 14:
         -3.005936     0.270354    -0.838138
          0.600283    -0.694019     0.201012
         -0.859185     0.093212    -0.684870
    site 15:
         -0.776499    -0.274220    -0.688120
         -0.234784    -1.154074    -1.065366
         -0.680055    -1.164749    -2.907831
    site 16:
         -0.474622     0.000000    -0.091121
          0.000000    -5.176174     0.000000
         -0.089896     0.000000    -0.356712
    site 17:
         -1.552102     0.000000     0.968892
          0.000000    -1.984304     0.000000
          1.172822     0.000000    -2.284147
    site 18:
          3.178621     0.414271     0.001377
         -0.671582     4.332516     0.462061
          0.393840    -0.224731     3.068611
    site 19:
          3.368430     0.589314    -0.031572
         -0.564573     4.466560     0.347837
          0.499980    -0.128738     3.348540
    site 20:
          3.178621    -0.414271     0.001377
          0.671582     4.332516    -0.462061
          0.393840     0.224731     3.068611
    site 21:
          3.368430    -0.589314    -0.031572
          0.564573     4.466560    -0.347837
          0.499980     0.128738     3.348540
    site 22:
          2.837629     0.000000    -0.351758
          0.000000     3.779867     0.000000
         -0.163939     0.000000     3.122370
    site 23:
          5.652379     0.617609     0.800307
          0.183005     5.363966     0.343365
         -0.211244    -0.258612     5.233443
    site 24:
          5.652379    -0.617609     0.800307
         -0.183005     5.363966    -0.343365
         -0.211244     0.258612     5.233443
  Z* charge neutrality: 0.01306384 e pre-enforcement
  ε∞ is read to err by 0.017581, Z* by 0.010045 e
```

This build chooses its own k-points for the field. Its relative estimates, times the values, put the error of ε∞ at 0.0176 and that of the charges at 0.01 e.

The principal values of the electronic permittivity ε∞ are 3.544, 3.695 and 4.111, with a mean of 3.783. Their square roots, 1.883, 1.922 and 2.027, are the refractive indices well below the gap and above the vibrations.

## Born charges

A Born charge Z*(αβ) is the dipole along α that appears for each Å that the atom moves along β, which is also the force along β in a field along α. The charges have to sum to zero over the cell. Our DFT code's raw ones missed that by 0.013 e, which it took off itself. The printed tensors come to the following in e, for one atom of each site:

| Site | Atoms | Mean | Principal values of the symmetric part |
| --- | --- | --- | --- |
| O1 | 2 | -1.462 | -3.36 -0.61 -0.41 |
| O2 | 2 | -1.450 | -3.28 -0.60 -0.47 |
| O3 | 2 | -1.796 | -3.61 -1.20 -0.58 |
| O4 | 2 | -1.481 | -3.28 -0.69 -0.47 |
| O7 | 2 | -1.613 | -3.63 -0.67 -0.53 |
| O8 | 1 | -0.867 | -1.88 -0.44 -0.28 |
| O9 | 2 | -1.497 | -3.48 -0.57 -0.44 |
| O10 | 2 | -1.632 | -3.78 -0.56 -0.55 |
| O14 | 1 | -1.918 | -4.94 -0.50 -0.32 |
| O17 | 1 | -2.003 | -5.18 -0.52 -0.31 |
| O18 | 1 | -1.940 | -3.05 -1.98 -0.79 |
| Cr1 | 2 | 3.527 | 2.90 3.33 4.35 |
| Cr2 | 2 | 3.728 | 3.12 3.58 4.48 |
| Cr5 | 1 | 3.247 | 2.69 3.27 3.78 |
| La1 | 2 | 5.417 | 4.98 5.24 6.02 |

The mean Born charges are -1.59 on O (nominally -2), +3.55 on Cr (nominally +6) and +5.42 on La (nominally +3). A Born charge differs from the ion's own charge because electrons shift along the bonds as their lengths change. The nominal charges are only those assumed for the formula, and needn't be the ions' own.

## The lattice's part

In a slow field the ions move too, along the modes that were calculated for the vibrations at Γ. A mode with the mass-weighted eigenvector e has the dipole p(α) = Σ Z*(αβ) e(β)/√m, summed over the atoms, and adds 4π(e²/4πε₀) p(α) p(β)/(V ω²) to the permittivity, where e²/4πε₀ = 14.400 eV Å.

For the mode that adds most, at 163 cm⁻¹ (A′), |p|² is 0.44067 e²/amu, ω² is 0.09767 eV/Å²/amu and V is 377.45 Å³. So it adds 4π × 14.400 × 0.44067/(377.45 × 0.09767) = 2.163 to the trace, or 0.721 to the mean. All the real modes that carry a dipole follow.

| cm⁻¹ | Symmetry | Dipole p (e/√amu) | Δε xx | yy | zz | yz | xz | xy | Mean |
| --- | --- | --- | --- | --- | --- | --- | --- | --- | --- |
| 41.1 | A″ | 0.0000 0.0015 0.0000 | 0.000 | 0.000 | 0.000 | 0.000 | 0.000 | 0.000 | 0.000 |
| 43.4 | A″ | 0.0000 0.0588 0.0000 | 0.000 | 0.240 | 0.000 | 0.000 | 0.000 | 0.000 | 0.080 |
| 61.6 | A′ | 0.0105 0.0000 -0.0143 | 0.004 | 0.000 | 0.007 | 0.000 | -0.005 | 0.000 | 0.004 |
| 75.6 | A′ | 0.0328 0.0000 0.1197 | 0.025 | 0.000 | 0.327 | 0.000 | 0.090 | 0.000 | 0.117 |
| 84.1 | A′ | -0.1281 0.0000 -0.1346 | 0.302 | 0.000 | 0.334 | 0.000 | 0.318 | 0.000 | 0.212 |
| 86.8 | A″ | 0.0000 -0.0341 0.0000 | 0.000 | 0.020 | 0.000 | 0.000 | 0.000 | 0.000 | 0.007 |
| 91.8 | A′ | -0.0336 0.0000 0.2466 | 0.017 | 0.000 | 0.942 | 0.000 | -0.128 | 0.000 | 0.320 |
| 98.2 | A″ | 0.0000 0.0456 0.0000 | 0.000 | 0.028 | 0.000 | 0.000 | 0.000 | 0.000 | 0.009 |
| 102.1 | A′ | 0.0966 0.0000 -0.0094 | 0.117 | 0.000 | 0.001 | 0.000 | -0.011 | 0.000 | 0.039 |
| 103.0 | A″ | 0.0000 0.0033 0.0000 | 0.000 | 0.000 | 0.000 | 0.000 | 0.000 | 0.000 | 0.000 |
| 112.2 | A″ | 0.0000 0.0493 0.0000 | 0.000 | 0.025 | 0.000 | 0.000 | 0.000 | 0.000 | 0.008 |
| 121.9 | A′ | 0.0391 0.0000 -0.0672 | 0.013 | 0.000 | 0.040 | 0.000 | -0.023 | 0.000 | 0.018 |
| 126.8 | A″ | 0.0000 -0.3529 0.0000 | 0.000 | 1.011 | 0.000 | 0.000 | 0.000 | 0.000 | 0.337 |
| 131.0 | A″ | 0.0000 0.2096 0.0000 | 0.000 | 0.334 | 0.000 | 0.000 | 0.000 | 0.000 | 0.111 |
| 136.7 | A′ | -0.1515 0.0000 0.5209 | 0.160 | 0.000 | 1.894 | 0.000 | -0.551 | 0.000 | 0.685 |
| 138.2 | A″ | 0.0000 -0.3135 0.0000 | 0.000 | 0.671 | 0.000 | 0.000 | 0.000 | 0.000 | 0.224 |
| 140.7 | A′ | 0.4002 0.0000 -0.1220 | 1.054 | 0.000 | 0.098 | 0.000 | -0.321 | 0.000 | 0.384 |
| 143.1 | A′ | -0.3378 0.0000 -0.0078 | 0.726 | 0.000 | 0.000 | 0.000 | 0.017 | 0.000 | 0.242 |
| 149.1 | A″ | 0.0000 -0.0377 0.0000 | 0.000 | 0.008 | 0.000 | 0.000 | 0.000 | 0.000 | 0.003 |
| 160.3 | A′ | 0.0579 0.0000 0.3983 | 0.017 | 0.000 | 0.805 | 0.000 | 0.117 | 0.000 | 0.274 |
| 163.0 | A′ | -0.6109 0.0000 -0.2597 | 1.832 | 0.000 | 0.331 | 0.000 | 0.779 | 0.000 | 0.721 |
| 165.5 | A″ | 0.0000 0.4794 0.0000 | 0.000 | 1.095 | 0.000 | 0.000 | 0.000 | 0.000 | 0.365 |
| 175.7 | A′ | -0.2982 0.0000 -0.0621 | 0.375 | 0.000 | 0.016 | 0.000 | 0.078 | 0.000 | 0.131 |
| 190.8 | A′ | 0.0126 0.0000 0.2829 | 0.001 | 0.000 | 0.287 | 0.000 | 0.013 | 0.000 | 0.096 |
| 191.3 | A″ | 0.0000 -0.3083 0.0000 | 0.000 | 0.339 | 0.000 | 0.000 | 0.000 | 0.000 | 0.113 |
| 208.2 | A′ | 0.1570 0.0000 -0.2072 | 0.074 | 0.000 | 0.129 | 0.000 | -0.098 | 0.000 | 0.068 |
| 235.3 | A″ | 0.0000 0.1930 0.0000 | 0.000 | 0.088 | 0.000 | 0.000 | 0.000 | 0.000 | 0.029 |
| 241.5 | A′ | 0.0427 0.0000 0.1870 | 0.004 | 0.000 | 0.078 | 0.000 | 0.018 | 0.000 | 0.027 |
| 245.7 | A″ | 0.0000 0.1984 0.0000 | 0.000 | 0.085 | 0.000 | 0.000 | 0.000 | 0.000 | 0.028 |
| 246.9 | A′ | -0.0829 0.0000 -0.0611 | 0.015 | 0.000 | 0.008 | 0.000 | 0.011 | 0.000 | 0.008 |
| 252.3 | A″ | 0.0000 -0.5173 0.0000 | 0.000 | 0.548 | 0.000 | 0.000 | 0.000 | 0.000 | 0.183 |
| 269.6 | A″ | 0.0000 -0.0270 0.0000 | 0.000 | 0.001 | 0.000 | 0.000 | 0.000 | 0.000 | 0.000 |
| 294.8 | A″ | 0.0000 0.0845 0.0000 | 0.000 | 0.011 | 0.000 | 0.000 | 0.000 | 0.000 | 0.004 |
| 329.9 | A′ | -0.0260 0.0000 -0.0959 | 0.001 | 0.000 | 0.011 | 0.000 | 0.003 | 0.000 | 0.004 |
| 346.5 | A′ | -0.0894 0.0000 -0.0401 | 0.009 | 0.000 | 0.002 | 0.000 | 0.004 | 0.000 | 0.003 |
| 350.8 | A′ | 0.0092 0.0000 0.1353 | 0.000 | 0.000 | 0.019 | 0.000 | 0.001 | 0.000 | 0.006 |
| 358.1 | A′ | -0.0288 0.0000 0.1978 | 0.001 | 0.000 | 0.040 | 0.000 | -0.006 | 0.000 | 0.014 |
| 369.4 | A′ | -0.0347 0.0000 -0.0199 | 0.001 | 0.000 | 0.000 | 0.000 | 0.001 | 0.000 | 0.001 |
| 370.5 | A″ | 0.0000 0.4082 0.0000 | 0.000 | 0.158 | 0.000 | 0.000 | 0.000 | 0.000 | 0.053 |
| 373.1 | A″ | 0.0000 -0.1270 0.0000 | 0.000 | 0.015 | 0.000 | 0.000 | 0.000 | 0.000 | 0.005 |
| 377.8 | A′ | -0.2341 0.0000 -0.0381 | 0.050 | 0.000 | 0.001 | 0.000 | 0.008 | 0.000 | 0.017 |
| 378.5 | A″ | 0.0000 -0.0413 0.0000 | 0.000 | 0.002 | 0.000 | 0.000 | 0.000 | 0.000 | 0.001 |
| 380.1 | A″ | 0.0000 -0.0151 0.0000 | 0.000 | 0.000 | 0.000 | 0.000 | 0.000 | 0.000 | 0.000 |
| 380.9 | A″ | 0.0000 0.0179 0.0000 | 0.000 | 0.000 | 0.000 | 0.000 | 0.000 | 0.000 | 0.000 |
| 381.8 | A′ | -0.1703 0.0000 0.0287 | 0.026 | 0.000 | 0.001 | 0.000 | -0.004 | 0.000 | 0.009 |
| 390.2 | A′ | 0.0762 0.0000 -0.0792 | 0.005 | 0.000 | 0.005 | 0.000 | -0.005 | 0.000 | 0.003 |
| 393.7 | A″ | 0.0000 -0.0465 0.0000 | 0.000 | 0.002 | 0.000 | 0.000 | 0.000 | 0.000 | 0.001 |
| 397.0 | A″ | 0.0000 -0.2091 0.0000 | 0.000 | 0.036 | 0.000 | 0.000 | 0.000 | 0.000 | 0.012 |
| 400.0 | A′ | -0.1068 0.0000 0.0079 | 0.009 | 0.000 | 0.000 | 0.000 | -0.001 | 0.000 | 0.003 |
| 401.0 | A′ | -0.1827 0.0000 0.1398 | 0.027 | 0.000 | 0.016 | 0.000 | -0.021 | 0.000 | 0.014 |
| 406.6 | A′ | -0.2677 0.0000 0.1395 | 0.056 | 0.000 | 0.015 | 0.000 | -0.029 | 0.000 | 0.024 |
| 437.0 | A″ | 0.0000 0.2117 0.0000 | 0.000 | 0.031 | 0.000 | 0.000 | 0.000 | 0.000 | 0.010 |
| 575.9 | A′ | -0.1490 0.0000 0.0825 | 0.009 | 0.000 | 0.003 | 0.000 | -0.005 | 0.000 | 0.004 |
| 592.4 | A′ | -0.1034 0.0000 0.0297 | 0.004 | 0.000 | 0.000 | 0.000 | -0.001 | 0.000 | 0.001 |
| 804.8 | A″ | 0.0000 -2.1640 0.0000 | 0.000 | 0.943 | 0.000 | 0.000 | 0.000 | 0.000 | 0.314 |
| 807.0 | A′ | -0.4386 0.0000 0.8475 | 0.039 | 0.000 | 0.144 | 0.000 | -0.074 | 0.000 | 0.061 |
| 839.7 | A″ | 0.0000 -1.0345 0.0000 | 0.000 | 0.198 | 0.000 | 0.000 | 0.000 | 0.000 | 0.066 |
| 883.6 | A′ | -0.3780 0.0000 -0.5428 | 0.024 | 0.000 | 0.049 | 0.000 | 0.034 | 0.000 | 0.024 |
| 886.7 | A″ | 0.0000 1.1886 0.0000 | 0.000 | 0.234 | 0.000 | 0.000 | 0.000 | 0.000 | 0.078 |
| 942.4 | A″ | 0.0000 -0.0560 0.0000 | 0.000 | 0.000 | 0.000 | 0.000 | 0.000 | 0.000 | 0.000 |
| 947.8 | A″ | 0.0000 -0.1593 0.0000 | 0.000 | 0.004 | 0.000 | 0.000 | 0.000 | 0.000 | 0.001 |
| 953.0 | A′ | -0.1452 0.0000 -1.2349 | 0.003 | 0.000 | 0.219 | 0.000 | 0.026 | 0.000 | 0.074 |
| 959.4 | A″ | 0.0000 0.2943 0.0000 | 0.000 | 0.012 | 0.000 | 0.000 | 0.000 | 0.000 | 0.004 |
| 960.5 | A′ | -0.3413 0.0000 -1.5723 | 0.016 | 0.000 | 0.349 | 0.000 | 0.076 | 0.000 | 0.122 |
| 966.8 | A′ | 1.3712 0.0000 -0.1532 | 0.262 | 0.000 | 0.003 | 0.000 | -0.029 | 0.000 | 0.089 |
| 974.1 | A″ | 0.0000 -0.4364 0.0000 | 0.000 | 0.026 | 0.000 | 0.000 | 0.000 | 0.000 | 0.009 |
| 977.6 | A″ | 0.0000 0.1418 0.0000 | 0.000 | 0.003 | 0.000 | 0.000 | 0.000 | 0.000 | 0.001 |
| 981.7 | A′ | 1.2023 0.0000 0.1325 | 0.196 | 0.000 | 0.002 | 0.000 | 0.022 | 0.000 | 0.066 |
| 1001.3 | A′ | 0.9128 0.0000 -0.1858 | 0.108 | 0.000 | 0.004 | 0.000 | -0.022 | 0.000 | 0.038 |
| 1009.1 | A′ | -0.2687 0.0000 0.0132 | 0.009 | 0.000 | 0.000 | 0.000 | 0.000 | 0.000 | 0.003 |
| 1046.4 | A″ | 0.0000 0.5265 0.0000 | 0.000 | 0.033 | 0.000 | 0.000 | 0.000 | 0.000 | 0.011 |
| 1051.2 | A′ | 0.2354 0.0000 0.1406 | 0.007 | 0.000 | 0.002 | 0.000 | 0.004 | 0.000 | 0.003 |

With ε∞, the static permittivity is:

```
 9.232   0.000   0.356
 0.000  10.311   0.000
 0.356   0.000   9.790
```

Its principal values are 9.06, 9.96 and 10.31, with a mean of 9.78, of which the lattice gives 61%. It is the value at fixed cell shape, harmonic and at 0 K.

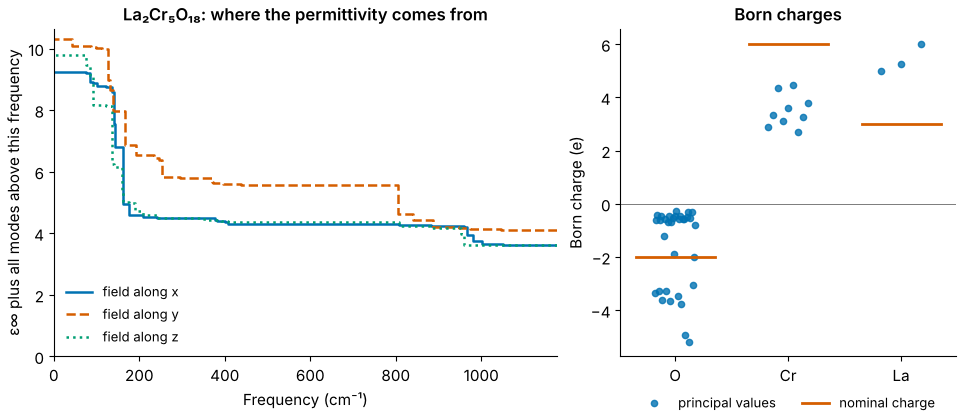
Left: the diagonal entries of the permittivity of polymorph S2 of La2Cr5O18, as ε∞ plus what each real polar mode adds, summed from the highest mode down, so that they reach the static values at zero frequency. Right: the three principal values of the Born charge of each site, by element.

## Longitudinal modes

A long longitudinal wave of polarisation carries its own field, which stiffens it. For a wave along the unit vector q, the dynamical matrix gains 4π(e²/4πε₀) (q·p)(q·p)′/(V q·ε∞·q) between any two polar modes. The table has the polar modes' frequencies in cm⁻¹, in order, without that field and for waves along each axis. A row needn't be one mode throughout, since the field mixes them.

| No field | q along x | q along y | q along z |
| --- | --- | --- | --- |
| 41.1 | 41.1 | 41.1 | 41.1 |
| 43.4 | 43.4 | 43.9 | 43.4 |
| 61.6 | 61.6 | 61.6 | 61.6 |
| 75.6 | 75.6 | 75.6 | 76.4 |
| 84.1 | 85.2 | 84.1 | 85.0 |
| 86.8 | 86.8 | 86.9 | 86.8 |
| 91.8 | 91.8 | 91.8 | 96.2 |
| 98.2 | 98.2 | 98.3 | 98.2 |
| 102.1 | 102.6 | 102.1 | 102.1 |
| 103.0 | 103.0 | 103.0 | 103.0 |
| 112.2 | 112.2 | 112.2 | 112.2 |
| 121.9 | 122.0 | 121.9 | 122.1 |
| 126.8 | 126.8 | 129.1 | 126.8 |
| 131.0 | 131.0 | 133.1 | 131.0 |
| 136.7 | 136.9 | 136.7 | 138.2 |
| 138.2 | 138.2 | 140.7 | 140.4 |
| 140.7 | 142.0 | 143.1 | 143.1 |
| 143.1 | 149.1 | 144.3 | 147.9 |
| 149.1 | 149.4 | 149.2 | 149.1 |
| 160.3 | 160.3 | 160.3 | 162.2 |
| 163.0 | 165.5 | 163.0 | 165.5 |
| 165.5 | 173.3 | 175.7 | 175.2 |
| 175.7 | 190.8 | 177.4 | 180.5 |
| 190.8 | 191.3 | 190.8 | 191.3 |
| 191.3 | 203.5 | 199.3 | 201.1 |
| 208.2 | 222.2 | 208.2 | 219.0 |
| 235.3 | 235.3 | 236.4 | 235.3 |
| 241.5 | 241.7 | 241.5 | 245.3 |
| 245.7 | 245.7 | 246.4 | 245.7 |
| 246.9 | 248.0 | 246.9 | 248.4 |
| 252.3 | 252.3 | 268.7 | 252.3 |
| 269.6 | 269.6 | 270.3 | 269.6 |
| 294.8 | 294.8 | 295.3 | 294.8 |
| 329.9 | 330.0 | 329.9 | 330.4 |
| 346.5 | 346.9 | 346.5 | 346.6 |
| 350.8 | 350.8 | 350.8 | 351.5 |
| 358.1 | 358.1 | 358.1 | 360.2 |
| 369.4 | 369.5 | 369.4 | 369.4 |
| 370.5 | 370.5 | 372.7 | 370.5 |
| 373.1 | 373.1 | 376.7 | 373.1 |
| 377.8 | 378.5 | 377.8 | 377.8 |
| 378.5 | 379.3 | 378.7 | 378.5 |
| 380.1 | 380.1 | 380.2 | 380.1 |
| 380.9 | 380.9 | 380.9 | 380.9 |
| 381.8 | 383.5 | 381.8 | 381.9 |
| 390.2 | 390.5 | 390.2 | 390.5 |
| 393.7 | 393.7 | 393.8 | 393.7 |
| 397.0 | 397.0 | 398.9 | 397.0 |
| 400.0 | 400.2 | 400.0 | 400.0 |
| 401.0 | 402.2 | 401.0 | 401.8 |
| 406.6 | 411.1 | 406.6 | 407.6 |
| 437.0 | 437.0 | 438.4 | 437.0 |
| 575.9 | 576.5 | 575.9 | 576.1 |
| 592.4 | 592.7 | 592.4 | 592.5 |
| 804.8 | 804.8 | 807.0 | 804.8 |
| 807.0 | 809.8 | 830.1 | 816.8 |
| 839.7 | 839.7 | 865.6 | 839.7 |
| 883.6 | 885.2 | 883.6 | 886.7 |
| 886.7 | 886.7 | 940.8 | 886.8 |
| 942.4 | 942.4 | 943.3 | 942.4 |
| 947.8 | 947.8 | 950.4 | 947.8 |
| 953.0 | 953.0 | 953.0 | 955.7 |
| 959.4 | 959.4 | 960.5 | 959.4 |
| 960.5 | 960.7 | 963.9 | 966.8 |
| 966.8 | 974.0 | 966.8 | 974.1 |
| 974.1 | 974.1 | 977.3 | 977.6 |
| 977.6 | 977.6 | 981.7 | 981.5 |
| 981.7 | 994.7 | 992.0 | 1000.6 |
| 1001.3 | 1008.7 | 1001.3 | 1009.1 |
| 1009.1 | 1046.4 | 1009.1 | 1040.2 |
| 1046.4 | 1047.4 | 1051.2 | 1046.4 |
| 1051.2 | 1068.1 | 1057.6 | 1054.1 |

The Lyddane–Sachs–Teller relation checks the bookkeeping: the product of the squared frequencies with the field, over that without it, has to equal ε(0)/ε∞ along q. Along x the product is 2.541, and 9.232/3.634 = 2.541. Along y the product is 2.508, and 10.311/4.111 = 2.508. Along z the product is 2.716, and 9.790/3.605 = 2.716.

Over all directions the highest polar vibration reaches 1070 cm⁻¹, against 1051 without the field.

## Error bars

The response was calculated again on the same structure in HSE06, from a mesh of 3×2×2, to see how much rests on the functional. That run printed:

```
  ε∞ (high-frequency dielectric tensor):
        3.418895     0.000000     0.075115
        0.000000     3.826888     0.000000
        0.075115     0.000000     3.388454
  Born effective charges Z* (e; rows j = field, columns β = displacement):
    site 0:
        -3.07861   -0.27955   -0.83911
        -0.58159   -0.71406   -0.19300
        -0.86349   -0.09437   -0.69877
    site 1:
        -3.01611   -0.32124   -0.72624
        -0.60030   -0.70774   -0.19377
        -0.86734   -0.06668   -0.73540
    site 2:
        -0.83415   -0.30819    0.12739
        -0.34213   -2.77389   -1.40249
         0.13811   -1.10979   -1.87145
    site 3:
        -0.70718    0.12130   -0.60494
         0.16075   -1.03891    0.89796
        -0.60350    0.99169   -2.78882
    site 4:
        -0.70718   -0.12130   -0.60494
        -0.16075   -1.03891   -0.89796
        -0.60350   -0.99169   -2.78882
    site 5:
        -3.01611    0.32124   -0.72624
         0.60030   -0.70774    0.19377
        -0.86734    0.06668   -0.73540
    site 6:
        -0.79365    0.28226   -0.71001
         0.22697   -1.15464    1.04070
        -0.69215    1.17336   -2.96674
    site 7:
        -1.84940   -0.00000   -0.37825
         0.00000   -0.29179   -0.00000
        -0.37666   -0.00000   -0.55276
    site 8:
        -1.51320    1.04511    0.87781
         1.09558   -1.83312   -0.96488
         0.93606   -1.05067   -1.27041
    site 9:
        -1.77153   -1.22841    0.98512
        -1.21352   -1.83293    1.00753
         0.99620    1.02714   -1.39410
    site 10:
        -1.51320   -1.04511    0.87781
        -1.09558   -1.83312    0.96488
         0.93606    1.05067   -1.27041
    site 11:
        -1.77153    1.22841    0.98512
         1.21352   -1.83293   -1.00753
         0.99620   -1.02714   -1.39410
    site 12:
        -0.83415    0.30819    0.12739
         0.34213   -2.77389    1.40249
         0.13811    1.10979   -1.87145
    site 13:
        -0.51469   -0.00000    0.03423
         0.00000   -5.15373   -0.00000
        -0.02241   -0.00000   -0.34720
    site 14:
        -3.07861    0.27955   -0.83911
         0.58159   -0.71406    0.19300
        -0.86349    0.09437   -0.69877
    site 15:
        -0.79365   -0.28226   -0.71001
        -0.22697   -1.15464   -1.04070
        -0.69215   -1.17336   -2.96674
    site 16:
        -0.49450   -0.00000   -0.08749
         0.00000   -5.42815   -0.00000
        -0.07464   -0.00000   -0.38094
    site 17:
        -1.58283   -0.00000    0.99571
         0.00000   -1.94689   -0.00000
         1.19489   -0.00000   -2.32030
    site 18:
         3.31034    0.42304    0.00929
        -0.68942    4.53669    0.45331
         0.39090   -0.24841    3.21933
    site 19:
         3.50054    0.60130   -0.02545
        -0.58999    4.67653    0.33617
         0.49887   -0.14431    3.48816
    site 20:
         3.31034   -0.42304    0.00929
         0.68942    4.53669   -0.45331
         0.39090    0.24841    3.21933
    site 21:
         3.50054   -0.60130   -0.02545
         0.58999    4.67653   -0.33617
         0.49887    0.14431    3.48816
    site 22:
         3.01449   -0.00000   -0.34341
         0.00000    3.92019   -0.00000
        -0.15403   -0.00000    3.24601
    site 23:
         5.61702    0.60063    0.79575
         0.17064    5.29225    0.33017
        -0.21723   -0.25615    5.19579
    site 24:
         5.61702   -0.60063    0.79575
        -0.17064    5.29225   -0.33017
        -0.21723    0.25615    5.19579
  Z* charge neutrality: 7.462e-6 e pre-enforcement
```

Its mean ε∞ is 3.5447, and its Born charges differ from the first run's by at most 0.252 e.

The mean of ε∞ is 3.78 ± 0.02. Worked out again, it changes by 0.018 with ε∞ raised by the program's estimate of its error. With the field's response in HSE06 instead it is 3.54, which the error bar leaves out.

The mean static permittivity is 9.78 ± 0.05. Worked out again, it changes by 0.037 with every frequency raised by 0.17%, as the tests moved the first frozen mode, with its noise added in quadrature; by 0.021 with the Born charges raised by the program's estimate of their error; by 0.018 with ε∞ raised by the program's estimate of its error. In quadrature those give 0.046. With the field's response in HSE06 instead it is 9.57, which the error bar leaves out.

The error bars are numerical, and rounded up. They leave out the functional's own error, which is usually the larger, and all effects of temperature.

```
Our DFT code, r²SCAN, ε∞ and the Born charges: 25 atoms (Cm at rest), 4×2×2 k-points, 500 eV, 4 s on one NVIDIA H100 GPU
Our DFT code, HSE06, ε∞ and the Born charges: 25 atoms (Cm at rest), 3×2×2 k-points, 500 eV, 52 s on one NVIDIA H100 GPU
```

## Limits

The static value is harmonic, at 0 K and fixed cell shape, and leaves out any conduction by ions or electrons.
